# Phonon polaritons: K16CaPb11Br32O4, polymorph F1

The nominal charges in K16CaPb11Br32O4 are K +1, Ca +2, Pb +2, Br -1 and O -2.

## Ordering F1-1 (P1)

It stands for 77% of the polymorph at 300 K. Its modes are its own, so what follows isn't averaged with other orderings.

The modes are from r²SCAN+rVV10, and the response to a field from r²SCAN, in our DFT code.

Light and a polar vibration of the same frequency mix into a phonon polariton. Its wave vector is k = 2πν√ε(ν), where ε(ν) is ε∞ plus each mode's S/(ν₀² − ν²). The strengths S follow from the Born charges and the modes, and are printed in the log of the infrared spectrum.

With ε∞ of 3.427, 3.455 and 3.512 along x, y and z, and without damping, these give the following. A dash marks a negative permittivity, at which no wave travels. Only the diagonal is used, which is approximate in a crystal of this low symmetry.

| cm⁻¹ | ε xx | ε yy | ε zz | k/2π along x, y, z's fields (cm⁻¹) |
| --- | --- | --- | --- | --- |
| 10.4 | 9.68 | 11.27 | 10.47 | 32 35 34 |
| 20.4 | 8.44 | 11.73 | 11.55 | 59 70 69 |
| 30.4 | 3.54 | 11.89 | 11.90 | 57 105 105 |
| 40.4 | -9.03 | -17.53 | 6.24 | – – 101 |
| 50.4 | 9.59 | 11.10 | 16.12 | 156 168 202 |
| 60.4 | 14.19 | 15.94 | 10.45 | 228 241 195 |
| 70.4 | 24.10 | 12.16 | 14.83 | 346 246 271 |
| 80.4 | 8.31 | -1.49 | 25.89 | 232 – 409 |
| 90.4 | -55.38 | 1.02 | 35.71 | – 91 540 |
| 100.4 | 19.79 | 6.28 | 25.29 | 447 252 505 |
| 110.4 | -11.80 | 2.69 | 0.45 | – 181 74 |
| 120.4 | 11.83 | -0.34 | 4.49 | 414 – 255 |
| 130.4 | 33.47 | -8.50 | -31.30 | 754 – – |
| 140.4 | 7.47 | -1.19 | -5.61 | 384 – – |
| 150.4 | 4.02 | 1.85 | 10.04 | 302 204 476 |
| 160.4 | -1.01 | 0.77 | 8.49 | – 140 467 |
| 170.4 | 0.38 | 0.66 | 0.68 | 105 138 140 |
| 180.4 | 2.71 | 2.07 | 2.08 | 297 259 260 |
| 190.4 | 1.07 | 1.80 | 3.22 | 197 256 342 |
| 200.4 | 2.22 | 2.79 | 8.43 | 299 335 582 |
| 210.4 | 2.09 | 2.40 | 1.90 | 304 326 290 |
| 220.4 | 2.91 | 2.95 | 2.40 | 376 378 341 |
| 230.4 | 2.29 | 2.64 | 2.67 | 349 374 377 |
| 240.4 | 2.53 | 2.82 | 2.91 | 383 404 410 |
| 250.4 | 2.70 | 2.96 | 3.14 | 412 431 444 |
| 260.4 | 2.87 | 3.09 | 3.51 | 441 458 488 |
| 270.4 | 0.43 | 2.12 | -10.51 | 177 394 – |
| 280.4 | 2.95 | 3.22 | 2.88 | 481 503 476 |
| 290.4 | 3.13 | 3.34 | 3.23 | 514 531 522 |
| 300.4 | 3.40 | 3.48 | 3.51 | 554 560 563 |
| 310.4 | 7.74 | 4.79 | 6.03 | 863 679 762 |
| 320.4 | 2.73 | 3.41 | 3.37 | 529 592 588 |
| 330.4 | 3.07 | 3.57 | 3.73 | 579 625 638 |
| 340.4 | 3.43 | 3.71 | 4.34 | 631 656 709 |
| 350.4 | 2.84 | 3.81 | 3.35 | 590 684 641 |
| 360.4 | 3.20 | 4.02 | 4.23 | 644 723 741 |
| 370.4 | 3.43 | 4.40 | 5.49 | 686 777 868 |
| 380.4 | 9.56 | 17.53 | 65.52 | 1176 1593 3079 |
| 390.4 | 3.17 | 3.94 | 1.00 | 695 775 390 |
| 400.4 | 3.54 | 5.26 | 2.43 | 753 918 624 |
| 410.4 | 2.32 | -2.12 | 2.01 | 625 – 583 |
| 420.4 | 3.29 | 2.96 | 2.88 | 763 724 713 |
| 430.4 | 3.53 | 3.77 | 3.18 | 809 836 767 |
| 440.4 | 3.81 | 4.53 | 3.48 | 859 938 821 |
| 450.4 | 4.32 | 6.26 | 3.97 | 936 1127 898 |
| 460.4 | 5.97 | -40.95 | 3.27 | 1125 – 833 |
| 470.4 | -1.44 | 4.85 | -0.64 | – 1036 – |
| 480.4 | 1.61 | 0.02 | 2.08 | 609 74 693 |
| 490.4 | 2.30 | 1.56 | 2.60 | 744 613 791 |
| 500.4 | 2.58 | 2.10 | 2.87 | 803 725 847 |
| 510.4 | 2.74 | 2.42 | 3.08 | 844 793 896 |
| 520.4 | 2.84 | 2.68 | 3.37 | 877 852 955 |
| 530.4 | 2.92 | 3.27 | 4.53 | 907 959 1128 |
| 540.4 | 3.03 | 2.17 | 1.83 | 941 796 731 |
| 550.4 | 2.85 | 2.58 | 2.44 | 929 884 859 |
| 560.4 | 2.99 | 2.72 | 2.75 | 968 924 930 |
| 570.4 | 3.03 | 2.80 | 2.88 | 993 955 968 |
| 580.4 | 3.06 | 2.86 | 2.95 | 1016 982 997 |
| 590.4 | 3.09 | 2.91 | 3.01 | 1038 1008 1024 |
| 600.4 | 3.11 | 2.95 | 3.05 | 1059 1032 1048 |
| 610.4 | 3.13 | 2.99 | 3.08 | 1080 1055 1072 |
| 620.4 | 3.14 | 3.02 | 3.11 | 1100 1077 1094 |
| 630.4 | 3.16 | 3.04 | 3.14 | 1120 1100 1116 |
| 640.4 | 3.17 | 3.07 | 3.16 | 1141 1121 1138 |
| 650.4 | 3.18 | 3.09 | 3.18 | 1161 1143 1159 |
| 660.4 | 3.19 | 3.10 | 3.19 | 1180 1164 1180 |
| 670.4 | 3.20 | 3.12 | 3.21 | 1200 1184 1201 |
| 680.4 | 3.21 | 3.14 | 3.22 | 1220 1205 1221 |

Where some of the whole tensor's principal values are negative and others positive the crystal is hyperbolic, and guides light on cones. These are the ranges over which the number of negative values stays the same, leaving out those narrower than 3 cm⁻¹:

| From (cm⁻¹) | To (cm⁻¹) | Signs |
| --- | --- | --- |
| 159 | 163 | two negative |
| 381 | 389 | one principal value negative |
| 408 | 413 | one principal value negative |
| 460 | 466 | one principal value negative |
| 467 | 473 | one principal value negative |
| 473 | 477 | two negative |
| 477 | 481 | one principal value negative |
| 535 | 538 | one principal value negative |

A flat face binds a surface polariton near where ε rises through −1, and a small sphere resonates where it rises through −2. Taking each axis as if it were isotropic, and leaving out crossings that lie within 1 cm⁻¹ of a mode with strength along that axis:

| Axis | ε = −1 (cm⁻¹) | ε = −2 (cm⁻¹) |
| --- | --- | --- |
| x | 136, 146, 166, 471 | 155, 165, 470 |
| y | 143, 150, 152, 165, 411, 465, 478 | 136, 149, 410, 464, 477 |
| z | 197, 271, 386, 470, 537 | 132, 162, 197, 385, 469, 536 |

With a break of under 0.5 cm⁻¹ taken as none, the widest band in which ε is under −1 is 130.8–135.6 cm⁻¹ along x, 130.4–136.7 cm⁻¹ along y and 380.8–386.1 cm⁻¹ along z. Such a band can end within 1 cm⁻¹ of a mode, and so at a crossing that the table leaves out.

Along x the end at 135.6 cm⁻¹ is only a weak mode's break. With breaks of under 2 cm⁻¹ passed over, as a little damping would close them, the band goes on to 146 cm⁻¹.

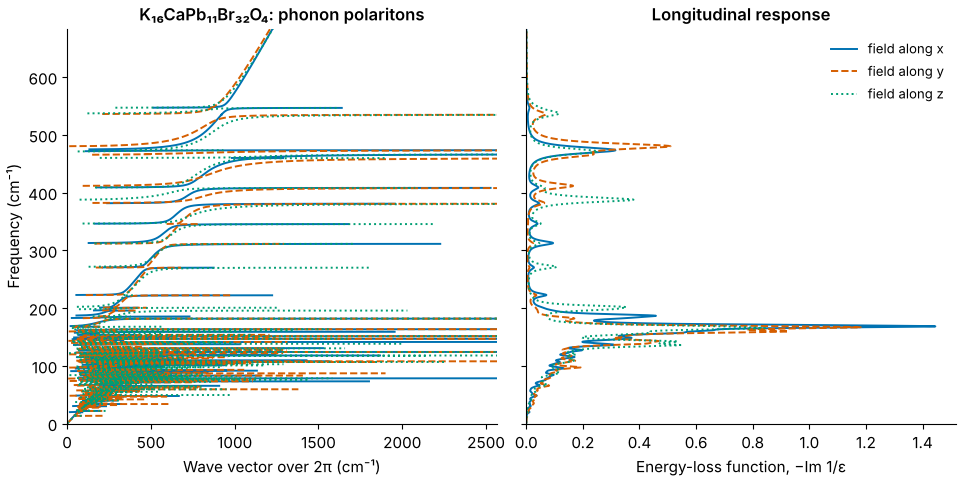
Left: the dispersion of light in ordering F1-1 (P1), without damping, for a field along each Cartesian axis. No wave travels where a curve is missing. Right: the energy-loss function with the assumed widths, which peaks at the longitudinal frequencies.

The widest ranges over which it is hyperbolic without a break, on a grid with steps of 0.11 cm⁻¹, are 155–170, 467–481 and 381–389 cm⁻¹.

## Ordering F1-40 (P1)

It stands for 23% of the polymorph at 300 K. Its modes are its own, so what follows isn't averaged with other orderings.

The modes are from r²SCAN+rVV10, and the response to a field from r²SCAN, in our DFT code.

Light and a polar vibration of the same frequency mix into a phonon polariton. Its wave vector is k = 2πν√ε(ν), where ε(ν) is ε∞ plus each mode's S/(ν₀² − ν²). The strengths S follow from the Born charges and the modes, and are printed in the log of the infrared spectrum.

With ε∞ of 3.550, 3.529 and 3.600 along x, y and z, and without damping, these give the following. A dash marks a negative permittivity, at which no wave travels. Only the diagonal is used, which is approximate in a crystal of this low symmetry.

| cm⁻¹ | ε xx | ε yy | ε zz | k/2π along x, y, z's fields (cm⁻¹) |
| --- | --- | --- | --- | --- |
| 10.4 | 12.18 | 11.88 | 12.35 | 36 36 37 |
| 20.4 | 116.35 | 18.63 | 21.96 | 220 88 96 |
| 30.4 | 15.44 | 20.16 | 14.23 | 119 136 115 |
| 40.4 | 10.34 | 8.41 | 20.90 | 130 117 185 |
| 50.4 | 22.76 | 8.25 | 18.67 | 240 145 218 |
| 60.4 | 7.76 | 7.12 | 8.66 | 168 161 178 |
| 70.4 | 17.18 | 28.36 | -21.05 | 292 375 – |
| 80.4 | -27.72 | -9.32 | -8.08 | – – – |
| 90.4 | -21.58 | -9.57 | -20.02 | – – – |
| 100.4 | 16.78 | 2.37 | 20.73 | 411 155 457 |
| 110.4 | 3.81 | 12.03 | 6.78 | 215 383 287 |
| 120.4 | 8.46 | 11.78 | 5.53 | 350 413 283 |
| 130.4 | -5.07 | -7.25 | 0.42 | – – 84 |
| 140.4 | 3.28 | -2.02 | -12.75 | 254 – – |
| 150.4 | -1.53 | 6.79 | -0.55 | – 392 – |
| 160.4 | -5.96 | -0.29 | -7.39 | – – – |
| 170.4 | -0.62 | -3.42 | -0.32 | – – – |
| 180.4 | -0.13 | 2.23 | 0.92 | – 269 173 |
| 190.4 | 1.07 | 0.47 | 1.24 | 197 130 212 |
| 200.4 | 1.76 | 1.91 | 1.99 | 266 277 282 |
| 210.4 | 2.17 | 2.36 | 2.35 | 310 323 323 |
| 220.4 | 2.51 | 2.67 | 2.64 | 349 360 358 |
| 230.4 | 2.90 | 3.02 | 2.93 | 392 400 394 |
| 240.4 | 3.98 | 3.13 | 3.30 | 480 425 437 |
| 250.4 | 2.04 | 2.80 | 3.66 | 358 419 479 |
| 260.4 | 1.85 | 3.10 | 1.30 | 354 458 297 |
| 270.4 | 2.44 | 3.23 | 2.29 | 422 486 409 |
| 280.4 | 2.71 | 3.35 | 2.75 | 462 513 465 |
| 290.4 | 2.87 | 3.46 | 2.96 | 492 540 500 |
| 300.4 | 2.99 | 3.57 | 3.11 | 520 567 530 |
| 310.4 | 3.10 | 3.68 | 3.23 | 547 595 557 |
| 320.4 | 3.20 | 3.80 | 3.33 | 573 625 585 |
| 330.4 | 3.33 | 3.97 | 3.45 | 602 658 614 |
| 340.4 | 3.61 | 4.42 | 3.67 | 647 716 652 |
| 350.4 | 2.63 | 2.53 | 3.11 | 568 558 618 |
| 360.4 | 3.29 | 3.85 | 3.57 | 654 707 681 |
| 370.4 | 3.44 | 4.12 | 3.72 | 687 751 714 |
| 380.4 | 3.56 | 4.35 | 3.87 | 718 794 749 |
| 390.4 | 3.70 | 4.64 | 4.07 | 751 841 788 |
| 400.4 | 3.90 | 5.03 | 4.36 | 791 898 836 |
| 410.4 | 4.23 | 5.68 | 4.87 | 844 978 906 |
| 420.4 | 4.99 | 7.01 | 6.13 | 939 1113 1041 |
| 430.4 | 10.33 | 13.29 | 15.51 | 1383 1569 1695 |
| 440.4 | 1.70 | 19.66 | -2.00 | 574 1953 – |
| 450.4 | 1.55 | -5.45 | 1.15 | 560 – 483 |
| 460.4 | 2.35 | -0.52 | 1.98 | 706 – 648 |
| 470.4 | 2.68 | 0.86 | 2.37 | 769 435 724 |
| 480.4 | 2.87 | 1.52 | 2.60 | 814 591 775 |
| 490.4 | 3.02 | 1.91 | 2.76 | 852 677 815 |
| 500.4 | 3.18 | 2.17 | 2.88 | 893 737 850 |
| 510.4 | 3.53 | 2.37 | 3.02 | 959 786 887 |
| 520.4 | 1.70 | 2.42 | 2.72 | 679 809 859 |
| 530.4 | 2.73 | 2.58 | 2.97 | 876 852 913 |
| 540.4 | 2.93 | 2.68 | 3.04 | 926 884 943 |
| 550.4 | 3.03 | 2.75 | 3.09 | 957 913 968 |
| 560.4 | 3.08 | 2.82 | 3.13 | 984 940 992 |
| 570.4 | 3.12 | 2.87 | 3.16 | 1008 966 1015 |
| 580.4 | 3.16 | 2.92 | 3.19 | 1031 991 1037 |
| 590.4 | 3.18 | 2.96 | 3.22 | 1053 1015 1059 |
| 600.4 | 3.21 | 2.99 | 3.24 | 1075 1039 1080 |
| 610.4 | 3.23 | 3.02 | 3.26 | 1096 1061 1101 |
| 620.4 | 3.24 | 3.05 | 3.27 | 1117 1084 1122 |
| 630.4 | 3.26 | 3.08 | 3.29 | 1138 1106 1143 |
| 640.4 | 3.27 | 3.10 | 3.30 | 1159 1128 1164 |
| 650.4 | 3.29 | 3.12 | 3.32 | 1179 1149 1184 |

Where some of the whole tensor's principal values are negative and others positive the crystal is hyperbolic, and guides light on cones. These are the ranges over which the number of negative values stays the same, leaving out those narrower than 3 cm⁻¹:

| From (cm⁻¹) | To (cm⁻¹) | Signs |
| --- | --- | --- |
| 164 | 168 | one principal value negative |
| 172 | 175 | one principal value negative |
| 178 | 182 | one principal value negative |
| 187 | 190 | one principal value negative |
| 434 | 443 | one principal value negative |
| 443 | 451 | two negative |
| 452 | 465 | one principal value negative |

A flat face binds a surface polariton near where ε rises through −1, and a small sphere resonates where it rises through −2. Taking each axis as if it were isotropic, and leaving out crossings that lie within 1 cm⁻¹ of a mode with strength along that axis:

| Axis | ε = −1 (cm⁻¹) | ε = −2 (cm⁻¹) |
| --- | --- | --- |
| x | 116, 179, 246, 438, 445 | 116, 179, 246, 437, 444 |
| y | 141, 171, 189, 435, 458 | 140, 171, 188, 435, 455 |
| z | 122, 161, 165, 260 | 122, 161, 164, 259 |

With a break of under 0.5 cm⁻¹ taken as none, the widest band in which ε is under −1 is 105.3–116.0 cm⁻¹ along x, 443.3–458.4 cm⁻¹ along y and 433.5–442.0 cm⁻¹ along z. Such a band can end within 1 cm⁻¹ of a mode, and so at a crossing that the table leaves out.

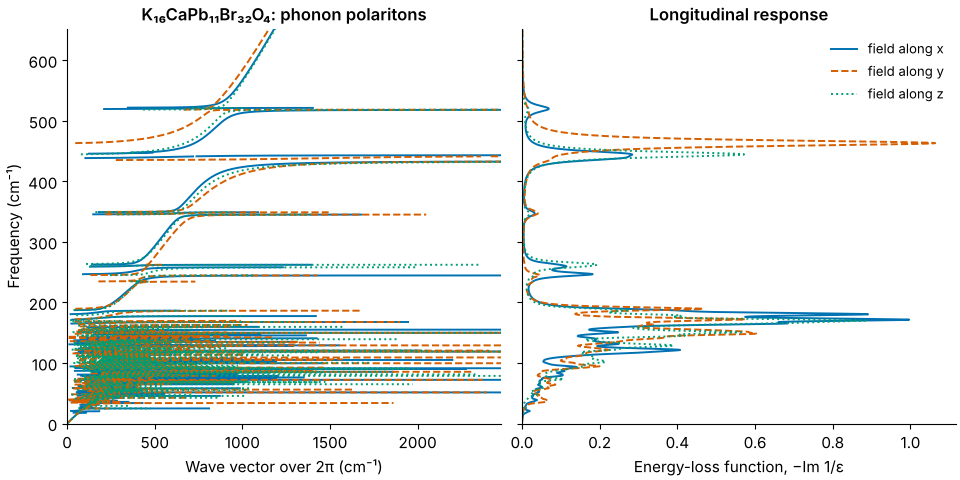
Left: the dispersion of light in ordering F1-40 (P1), without damping, for a field along each Cartesian axis. No wave travels where a curve is missing. Right: the energy-loss function with the assumed widths, which peaks at the longitudinal frequencies.

The widest ranges over which it is hyperbolic without a break, on a grid with steps of 0.11 cm⁻¹, are 434–465, 128–145 and 155–170 cm⁻¹.
